# Growing a film: the amorphous limit and substrates: Na4Tl2Zn12Ag3Hg3Au36, polymorph F1

The nominal charges in Na4Tl2Zn12Ag3Hg3Au36 are Na +1, Tl +1, Zn +2, Ag +1, Hg +1 and Au -1.

Five copies of S1, of 120 atoms each, were melted in the learned potential at 1600 K, which is superheated and no melting point, and held there for 8 ps. Each liquid was relaxed as it stood, and also cooled from 1200 to 320 K at 27.5 K/ps and then relaxed.

To melt it, the crystal was expanded and heated in steps. The slowest element's mean square displacement in each step, as the median of the five, and then in each held liquid over its second half:
```
1200 K  1.88 Å²
1600 K  4.40 Å²
in the liquids: 4.3 6.3 6.5 7.2 7.3 Å²
```

Energies in meV/atom at 0 K. Strongest Bragg peak (S1 has 0.99; above 0.5 not counted as a glass). Share of the nominal anions bonded to another one.
```
melt  quench   E - E(S1)  V/V(S1)  Bragg peak  paired anions
   1  at once      +62.2     1.06        0.23           1.00
   2  at once      +66.7     1.06        0.17           1.00
   3  at once      +72.2     1.06        0.22           1.00
   4  at once      +67.8     1.06        0.16           1.00
   5  at once      +77.1     1.07        0.15           1.00
   1  cooled       +54.3     1.06        0.25           1.00
   2  cooled       +60.2     1.05        0.17           1.00
   3  cooled       +60.2     1.05        0.32           1.00
   4  cooled       +66.2     1.06        0.30           1.00
   5  cooled       +57.1     1.05        0.26           1.00
at once: 5 glasses, lowest +62.2, mean +69.2, standard deviation 5.7
cooled: 5 glasses, lowest +54.3, mean +59.6, standard deviation 4.4
```

The samples are small and were cooled in picoseconds, so a real amorphous film would lie lower, and the limit is an upper bound. The standard deviation is between melts, and leaves out the error of the potential. Only lattices were compared, with nothing calculated of the interface or of reactions at it. Matches in large cells often arise by chance.

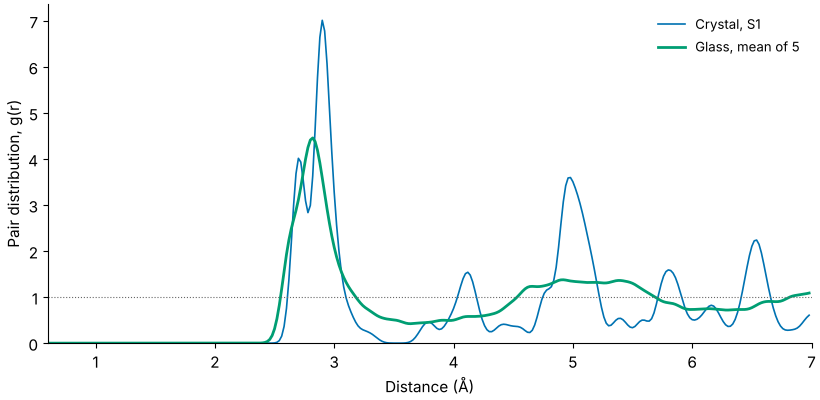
The pair distribution of all atoms in S1 and in the cooled glasses, broadened by 0.05 Å.

Each close polymorph's matches follow. Planes are indexed in the conventional cell on the first line, and a positive strain stretches the film.

```
F1: C2/m, a b c 15.529 2.948 7.723, angles 90.0 104.3 90.0, from DFT, at this ordering's positions with shared sites taken as one
substrate  face        film plane  cells, film:substrate  area (Å²)  film's strains (%)
Au         (1 1 1)     (0 0 1)                       1:3       21.9  -1.58 -2.92
MgO        (1 1 1)     (0 0 1)                       1:3       22.8  +0.42 -0.94
TiO2       (1 1 0)     (2 0 -1)                      2:3       57.4  +2.24 +0.11
MgF2       (1 1 0)     (2 0 -1)                      2:3       59.1  +2.78 +2.51
substrates that match: 4 of 29
```

```
F2: P1, a b c 9.664 10.576 10.596, angles 84.0 74.6 80.0, from DFT, at this ordering's positions with shared sites taken as one
substrate  face        film plane  cells, film:substrate  area (Å²)  film's strains (%)
Ge         (1 1 1)     (1 0 0)                       1:8      110.7  +1.67 -2.27
GaAs       (1 1 1)     (1 0 0)                       1:8      110.6  +1.59 -2.35
substrates that match: 2 of 29
```

```
F3: P1, a b c 9.693 10.581 10.578, angles 84.2 79.7 74.8, from DFT, at this ordering's positions with shared sites taken as one
substrate  face        film plane  cells, film:substrate  area (Å²)  film's strains (%)
Ge         (1 1 1)     (1 0 0)                       1:8      110.7  +1.83 -2.32
GaAs       (1 1 1)     (1 0 0)                       1:8      110.6  +1.74 -2.41
substrates that match: 2 of 29
```

```
S1779: P1, a b c 9.320 10.778 11.742, angles 66.4 72.9 75.7, from DFT
substrate  face        film plane  cells, film:substrate  area (Å²)  film's strains (%)
InP        (0 0 1)     (0 1 0)                       1:6      104.0  +0.91 -1.49
MgO        (0 0 1)     (0 1 0)                      1:12      105.2  +1.50 -0.92
GaP        (1 1 0)     (0 1 0)                       1:5      104.6  +1.95 -1.89
Si         (1 1 0)     (0 1 0)                       1:5      104.4  +1.86 -1.97
CaF2       (1 1 0)     (0 1 0)                       1:5      103.6  +1.45 -2.36
substrates that match: 5 of 29
```

```
S1862: P1, a b c 5.833 9.261 20.369, angles 95.5 98.2 108.0, from DFT
substrate  face        film plane  cells, film:substrate  area (Å²)  film's strains (%)
InP        (0 0 1)     (0 0 1)                       1:3       52.0  +1.05 +0.11
MgO        (0 0 1)     (0 0 1)                       1:6       52.6  +1.63 +0.70
CaF2       (1 1 0)     (0 0 1)                       2:5      103.6  +2.92 -2.07
Au         (1 1 1)     (0 1 0)                      1:16      116.6  -0.29 -0.52
substrates that match: 4 of 29
```

```
S1866: P1, a b c 5.854 9.393 19.907, angles 79.8 81.7 72.8, from DFT
substrate  face        film plane  cells, film:substrate  area (Å²)  film's strains (%)
MgO        (0 0 1)     (0 0 1)                       1:6       52.6  +1.43 -1.30
InP        (0 0 1)     (0 0 1)                       1:3       52.0  +0.85 -1.87
GaP        (1 1 0)     (0 0 1)                       2:5      104.6  +1.37 -1.78
Si         (1 1 0)     (0 0 1)                       2:5      104.4  +1.29 -1.86
CaF2       (1 1 0)     (0 0 1)                       2:5      103.6  +0.88 -2.25
SrTiO3     (1 1 0)     (0 0 1)                       2:5      107.4  +2.72 -0.47
substrates that match: 8 of 29, the first 6 shown
```

```
S1931: P1, a b c 9.293 11.571 11.592, angles 113.1 104.4 104.1, from DFT
substrate  face        film plane  cells, film:substrate  area (Å²)  film's strains (%)
Si         (1 1 0)     (0 1 0)                       1:5      104.4  +1.64 -1.56
GaP        (1 1 0)     (0 1 0)                       1:5      104.6  +1.72 -1.47
MgO        (0 0 1)     (0 1 -1)                     1:12      105.2  +0.85 -1.78
CaF2       (1 1 0)     (0 1 0)                       1:5      103.6  +1.23 -1.95
InP        (0 0 1)     (0 1 -1)                      1:6      104.0  +0.27 -2.35
substrates that match: 5 of 29
```

```
S1889: P1, a b c 9.396 11.556 11.562, angles 64.7 68.5 68.7, from DFT
substrates that match: 0 of 29
```

Those substrates' conventional cells, in Å, as relaxed in r²SCAN+rVV10:
```
Au       Fm-3m     4.103 4.103 4.103
MgO      Fm-3m     4.187 4.187 4.187
TiO2     P4_2/mnm  4.583 4.583 2.951
MgF2     P4_2/mnm  4.595 4.595 3.030
Ge       Fd-3m     5.654 5.654 5.654
GaAs     F-43m     5.649 5.649 5.649
InP      F-43m     5.887 5.887 5.887
GaP      F-43m     5.439 5.439 5.439
Si       Fd-3m     5.434 5.434 5.434
CaF2     Fm-3m     5.413 5.413 5.413
SrTiO3   Pm-3m     3.897 3.897 3.897
```
